# Permittivity and Born charges: LuTa3SeBr22, polymorph S2

The nominal charges in LuTa3SeBr22 are Lu +3, Ta +5, Se +4 and Br -1.

## The electrons' response

A steady field polarises the electrons while the nuclei stay where they are. Density-functional perturbation theory gives that response, local fields included, here in r²SCAN in our DFT code, starting from a mesh of 3×3×1 k-points. The cell is the one that was relaxed for the vibrations, in r²SCAN+rVV10, and the axes are its Cartesian ones. The gap in this run is 2.08 eV.

It returned the following, as our script lays it out, with the sites numbered from 0 in the order Se1, Br1, Br2, Br3, Br4, Br5, Br6, Br7, Br8, Br9, Br10, Br11, Br12, Br13, Br14, Br15, Br16, Br17, Br18, Br19, Br20, Br21, Br22, Lu1, Ta1, Ta2, Ta3.

```
  ε∞ (high-frequency dielectric tensor):
        4.640683     0.156811    -0.044060
        0.156811     4.285523     0.008581
       -0.044060     0.008581     4.449152
  Born effective charges Z* (e; rows j = field, columns β = displacement):
    site 0:
          5.210608    -0.104301     0.212896
         -0.307576     3.819367     0.192130
          0.122479     0.329015     4.231848
    site 1:
         -0.635626     0.391983    -0.730419
          0.290828    -0.377925     0.502783
         -0.762609     0.732840    -1.543177
    site 2:
         -1.888520    -0.055367     0.632150
          0.143978    -1.097760    -0.514550
          0.728183    -0.374339    -0.950261
    site 3:
         -1.630128    -0.984264     0.249738
         -0.905170    -0.930476     0.090244
          0.313259     0.172729    -0.554641
    site 4:
         -0.594343     0.337771    -0.157314
          0.350067    -0.920340    -0.359409
         -0.111576    -0.401228    -1.915742
    site 5:
         -1.715951    -0.955808     0.409608
         -0.926303    -0.821192     0.220928
          0.327141     0.149659    -0.585631
    site 6:
         -0.678608     0.338175    -0.240397
          0.348305    -0.754600    -0.138477
         -0.162268    -0.256636    -2.079383
    site 7:
         -0.659552     0.551802    -0.874911
          0.407360    -0.320129     0.559459
         -0.641973     0.572435    -1.395393
    site 8:
         -1.901171    -0.267616     0.902502
         -0.450184    -0.697037     0.022773
          0.569615    -0.184915    -0.716575
    site 9:
         -0.616386     0.713487     0.346679
          0.692460    -1.421977    -0.630287
          0.450411    -0.849912    -0.507301
    site 10:
         -1.679437    -0.914824     0.445589
         -0.884902    -0.832099     0.270530
          0.414974     0.250519    -0.646287
    site 11:
         -1.695200    -0.942874     0.409763
         -0.930717    -0.817557     0.215246
          0.351816     0.163086    -0.557360
    site 12:
         -1.838270    -0.251726    -0.586677
         -0.185715    -0.718417     0.331381
         -0.766129     0.051453    -1.405632
    site 13:
         -0.641992     0.396054    -0.718090
          0.327023    -0.428288     0.575643
         -0.833874     0.782786    -1.574213
    site 14:
         -1.686085    -1.032486     0.196870
         -0.917019    -0.963331     0.063451
          0.273165     0.165122    -0.516355
    site 15:
         -0.597499     0.655345     0.373289
          0.645613    -1.390939    -0.817961
          0.387510    -0.910892    -0.515582
    site 16:
         -0.659622     0.394161    -0.725754
          0.337741    -0.457928     0.571747
         -0.835622     0.777481    -1.664165
    site 17:
         -0.600544     0.714087     0.331615
          0.688600    -1.477084    -0.659685
          0.415293    -0.830259    -0.510797
    site 18:
         -0.694768     0.397365     0.011481
          0.368199    -1.008952    -0.499696
         -0.063778    -0.483086    -1.842078
    site 19:
         -1.599142    -0.965990     0.268091
         -0.944490    -1.094191     0.193695
          0.437521     0.399680    -0.715537
    site 20:
         -0.599814     0.340977    -0.174700
          0.338732    -0.903582    -0.346436
         -0.109693    -0.366337    -1.944137
    site 21:
         -1.984051    -0.773248    -0.624174
         -0.716491    -0.609952    -0.027122
         -0.283555     0.132814    -0.840585
    site 22:
         -0.639264     0.710497     0.378740
          0.687267    -1.409057    -0.677517
          0.469750    -0.883165    -0.602412
    site 23:
          4.315216    -0.069856     0.099339
          0.175227     1.827680     0.566872
          0.003882     0.726675     3.745108
    site 24:
          5.210896     0.503014    -0.120146
          0.459705     4.500660     0.087930
         -0.141298     0.130967     5.160549
    site 25:
          5.144905     0.503715    -0.135111
          0.591258     4.595346     0.142767
         -0.375501    -0.021434     5.053757
    site 26:
          5.354348     0.369925    -0.180658
          0.316203     4.709760     0.063563
         -0.177122     0.024941     5.391981
  Z* charge neutrality: 0.00391061 e pre-enforcement
  ε∞ is read to err by 0.003911, Z* by 0.008901 e
```

This build chooses its own k-points for the field. Its relative estimates, times the values, put the error of ε∞ at 0.00391 and that of the charges at 0.0089 e.

The principal values of the electronic permittivity ε∞ are 4.224, 4.446 and 4.706, with a mean of 4.458. Their square roots, 2.055, 2.109 and 2.169, are the refractive indices well below the gap and above the vibrations.

## Born charges

A Born charge Z*(αβ) is the dipole along α that appears for each Å that the atom moves along β, which is also the force along β in a field along α. The charges have to sum to zero over the cell. Our DFT code's raw ones missed that by 0.0039 e, which it took off itself. The printed tensors come to the following in e, for one atom of each site:

| Site | Atoms | Mean | Principal values of the symmetric part |
| --- | --- | --- | --- |
| Se1 | 1 | 4.421 | 3.65 4.35 5.26 |
| Br1 | 1 | -0.852 | -2.23 -0.22 -0.11 |
| Br2 | 1 | -1.312 | -2.30 -1.25 -0.39 |
| Br3 | 1 | -1.038 | -2.34 -0.51 -0.26 |
| Br4 | 1 | -1.143 | -2.04 -1.07 -0.31 |
| Br5 | 1 | -1.041 | -2.40 -0.50 -0.22 |
| Br6 | 1 | -1.171 | -2.12 -1.06 -0.33 |
| Br7 | 1 | -0.792 | -2.16 -0.23 0.02 |
| Br8 | 1 | -1.105 | -2.31 -0.77 -0.24 |
| Br9 | 1 | -0.849 | -2.24 -0.21 -0.09 |
| Br10 | 1 | -1.053 | -2.40 -0.50 -0.26 |
| Br11 | 1 | -1.023 | -2.39 -0.47 -0.21 |
| Br12 | 1 | -1.321 | -2.33 -1.11 -0.51 |
| Br13 | 1 | -0.881 | -2.33 -0.21 -0.11 |
| Br14 | 1 | -1.055 | -2.40 -0.49 -0.28 |
| Br15 | 1 | -0.835 | -2.26 -0.26 0.02 |
| Br16 | 1 | -0.927 | -2.39 -0.23 -0.15 |
| Br17 | 1 | -0.863 | -2.26 -0.22 -0.11 |
| Br18 | 1 | -1.182 | -2.08 -1.09 -0.37 |
| Br19 | 1 | -1.136 | -2.46 -0.60 -0.36 |
| Br20 | 1 | -1.149 | -2.06 -1.08 -0.32 |
| Br21 | 1 | -1.145 | -2.41 -0.83 -0.19 |
| Br22 | 1 | -0.884 | -2.29 -0.23 -0.13 |
| Lu1 | 1 | 3.296 | 1.63 3.93 4.33 |
| Ta1 | 1 | 4.957 | 4.23 5.17 5.47 |
| Ta2 | 1 | 4.931 | 4.22 5.02 5.56 |
| Ta3 | 1 | 5.152 | 4.55 5.30 5.61 |

The mean Born charges are +4.42 on Se (nominally +4), -1.03 on Br (nominally -1), +3.30 on Lu (nominally +3) and +5.01 on Ta (nominally +5). A Born charge differs from the ion's own charge because electrons shift along the bonds as their lengths change. The nominal charges are only those assumed for the formula, and needn't be the ions' own.

## The lattice's part

In a slow field the ions move too, along the modes that were calculated for the vibrations at Γ. A mode with the mass-weighted eigenvector e has the dipole p(α) = Σ Z*(αβ) e(β)/√m, summed over the atoms, and adds 4π(e²/4πε₀) p(α) p(β)/(V ω²) to the permittivity, where e²/4πε₀ = 14.400 eV Å.

For the mode that adds most, at 146 cm⁻¹ (A), |p|² is 0.25264 e²/amu, ω² is 0.07820 eV/Å²/amu and V is 836.64 Å³. So it adds 4π × 14.400 × 0.25264/(836.64 × 0.07820) = 0.699 to the trace, or 0.233 to the mean. All the real modes that carry a dipole follow.

| cm⁻¹ | Symmetry | Dipole p (e/√amu) | Δε xx | yy | zz | yz | xz | xy | Mean |
| --- | --- | --- | --- | --- | --- | --- | --- | --- | --- |
| 17.6 | A | 0.0043 -0.0050 0.0060 | 0.004 | 0.005 | 0.007 | -0.006 | 0.005 | -0.004 | 0.005 |
| 19.1 | A | 0.0027 -0.0015 0.0029 | 0.001 | 0.000 | 0.001 | -0.001 | 0.001 | -0.001 | 0.001 |
| 20.8 | A | 0.0145 0.0036 0.0003 | 0.029 | 0.002 | 0.000 | 0.000 | 0.001 | 0.007 | 0.010 |
| 22.2 | A | 0.0089 0.0006 -0.0010 | 0.010 | 0.000 | 0.000 | 0.000 | -0.001 | 0.001 | 0.003 |
| 29.7 | A | 0.0066 -0.0009 0.0147 | 0.003 | 0.000 | 0.014 | -0.001 | 0.006 | 0.000 | 0.006 |
| 30.2 | A | 0.0049 0.0053 -0.0030 | 0.002 | 0.002 | 0.001 | -0.001 | -0.001 | 0.002 | 0.001 |
| 36.7 | A | -0.0204 -0.0092 0.0065 | 0.018 | 0.004 | 0.002 | -0.003 | -0.006 | 0.008 | 0.008 |
| 39.4 | A | -0.0521 -0.0310 0.0098 | 0.103 | 0.036 | 0.004 | -0.012 | -0.019 | 0.061 | 0.048 |
| 43.8 | A | -0.0098 -0.0049 -0.0125 | 0.003 | 0.001 | 0.005 | 0.002 | 0.004 | 0.001 | 0.003 |
| 45.0 | A | 0.0090 -0.0012 0.0046 | 0.002 | 0.000 | 0.001 | 0.000 | 0.001 | 0.000 | 0.001 |
| 46.1 | A | -0.0254 -0.0008 0.0177 | 0.018 | 0.000 | 0.009 | 0.000 | -0.013 | 0.001 | 0.009 |
| 47.8 | A | 0.0157 -0.0034 0.0122 | 0.006 | 0.000 | 0.004 | -0.001 | 0.005 | -0.001 | 0.003 |
| 49.6 | A | -0.0419 0.0022 -0.0088 | 0.042 | 0.000 | 0.002 | 0.000 | 0.009 | -0.002 | 0.015 |
| 50.8 | A | -0.0475 0.0048 0.0063 | 0.051 | 0.001 | 0.001 | 0.001 | -0.007 | -0.005 | 0.018 |
| 52.6 | A | 0.0565 -0.0055 0.0039 | 0.068 | 0.001 | 0.000 | 0.000 | 0.005 | -0.007 | 0.023 |
| 53.9 | A | 0.0127 0.0148 -0.0096 | 0.003 | 0.004 | 0.002 | -0.003 | -0.002 | 0.004 | 0.003 |
| 55.3 | A | -0.0189 0.0242 0.0220 | 0.007 | 0.011 | 0.009 | 0.010 | -0.008 | -0.009 | 0.009 |
| 57.3 | A | -0.0264 0.0049 0.0102 | 0.012 | 0.000 | 0.002 | 0.001 | -0.005 | -0.002 | 0.005 |
| 59.6 | A | -0.1249 0.0003 0.0083 | 0.258 | 0.000 | 0.001 | 0.000 | -0.017 | -0.001 | 0.086 |
| 64.1 | A | 0.0384 0.0192 0.0811 | 0.021 | 0.005 | 0.094 | 0.022 | 0.045 | 0.011 | 0.040 |
| 67.6 | A | 0.0055 -0.0442 -0.1202 | 0.000 | 0.025 | 0.186 | 0.068 | -0.009 | -0.003 | 0.070 |
| 68.3 | A | -0.0059 0.0262 0.0670 | 0.000 | 0.009 | 0.057 | 0.022 | -0.005 | -0.002 | 0.022 |
| 72.3 | A | -0.0137 -0.0148 -0.0898 | 0.002 | 0.002 | 0.091 | 0.015 | 0.014 | 0.002 | 0.032 |
| 73.9 | A | -0.0148 -0.0343 -0.1323 | 0.002 | 0.013 | 0.188 | 0.049 | 0.021 | 0.005 | 0.068 |
| 75.4 | A | -0.0702 0.0040 0.0431 | 0.051 | 0.000 | 0.019 | 0.002 | -0.031 | -0.003 | 0.023 |
| 77.5 | A | -0.0738 -0.0030 0.0018 | 0.053 | 0.000 | 0.000 | 0.000 | -0.001 | 0.002 | 0.018 |
| 80.3 | A | 0.0098 -0.0128 -0.0246 | 0.001 | 0.001 | 0.006 | 0.003 | -0.002 | -0.001 | 0.003 |
| 82.9 | A | -0.0121 0.0055 0.0283 | 0.001 | 0.000 | 0.007 | 0.001 | -0.003 | -0.001 | 0.003 |
| 84.0 | A | 0.0254 -0.0134 0.0571 | 0.005 | 0.001 | 0.027 | -0.006 | 0.012 | -0.003 | 0.011 |
| 87.3 | A | -0.0725 0.0809 -0.0087 | 0.041 | 0.051 | 0.001 | -0.005 | 0.005 | -0.045 | 0.031 |
| 88.7 | A | -0.0338 -0.0017 -0.0477 | 0.009 | 0.000 | 0.017 | 0.001 | 0.012 | 0.000 | 0.009 |
| 88.9 | A | -0.0266 -0.0021 0.0450 | 0.005 | 0.000 | 0.015 | -0.001 | -0.009 | 0.000 | 0.007 |
| 89.9 | A | 0.0066 0.0080 -0.0044 | 0.000 | 0.000 | 0.000 | 0.000 | 0.000 | 0.000 | 0.000 |
| 93.7 | A | 0.0038 0.0004 -0.1044 | 0.000 | 0.000 | 0.073 | 0.000 | -0.003 | 0.000 | 0.024 |
| 95.0 | A | 0.0724 -0.0611 -0.0341 | 0.034 | 0.024 | 0.008 | 0.014 | -0.016 | -0.029 | 0.022 |
| 101.8 | A | 0.0800 0.0652 0.2928 | 0.036 | 0.024 | 0.487 | 0.108 | 0.133 | 0.030 | 0.182 |
| 103.5 | A | -0.1785 0.0403 0.0754 | 0.175 | 0.009 | 0.031 | 0.017 | -0.074 | -0.039 | 0.072 |
| 106.3 | A | -0.0465 0.0140 0.0166 | 0.011 | 0.001 | 0.001 | 0.001 | -0.004 | -0.003 | 0.005 |
| 108.0 | A | 0.0086 0.0207 0.0899 | 0.000 | 0.002 | 0.041 | 0.009 | 0.004 | 0.001 | 0.014 |
| 110.9 | A | -0.1012 -0.0464 0.0234 | 0.049 | 0.010 | 0.003 | -0.005 | -0.011 | 0.022 | 0.021 |
| 111.9 | A | -0.0938 -0.0240 -0.0049 | 0.041 | 0.003 | 0.000 | 0.001 | 0.002 | 0.011 | 0.015 |
| 112.9 | A | 0.0249 -0.0229 -0.0016 | 0.003 | 0.002 | 0.000 | 0.000 | 0.000 | -0.003 | 0.002 |
| 113.0 | A | -0.0521 0.0018 -0.0080 | 0.013 | 0.000 | 0.000 | 0.000 | 0.002 | 0.000 | 0.004 |
| 115.1 | A | -0.0169 -0.0263 0.0188 | 0.001 | 0.003 | 0.002 | -0.002 | -0.001 | 0.002 | 0.002 |
| 116.0 | A | 0.0761 0.0235 -0.0197 | 0.025 | 0.002 | 0.002 | -0.002 | -0.007 | 0.008 | 0.010 |
| 117.7 | A | -0.0403 -0.0187 0.0278 | 0.007 | 0.001 | 0.003 | -0.002 | -0.005 | 0.003 | 0.004 |
| 121.0 | A | 0.0751 0.1312 -0.0539 | 0.023 | 0.069 | 0.012 | -0.028 | -0.016 | 0.040 | 0.035 |
| 125.4 | A | -0.4150 -0.0348 -0.0737 | 0.644 | 0.005 | 0.020 | 0.010 | 0.114 | 0.054 | 0.223 |
| 126.2 | A | -0.0571 0.0043 0.0057 | 0.012 | 0.000 | 0.000 | 0.000 | -0.001 | -0.001 | 0.004 |
| 127.9 | A | 0.0707 0.0098 -0.0715 | 0.018 | 0.000 | 0.018 | -0.003 | -0.018 | 0.003 | 0.012 |
| 128.6 | A | -0.0569 0.0651 0.1020 | 0.012 | 0.015 | 0.037 | 0.024 | -0.021 | -0.013 | 0.021 |
| 135.1 | A | 0.1386 -0.1091 -0.0024 | 0.062 | 0.038 | 0.000 | 0.001 | -0.001 | -0.049 | 0.033 |
| 143.6 | A | 0.1289 -0.1411 0.0440 | 0.047 | 0.057 | 0.006 | -0.018 | 0.016 | -0.052 | 0.037 |
| 145.8 | A | 0.0200 -0.1496 -0.4794 | 0.001 | 0.062 | 0.636 | 0.198 | -0.027 | -0.008 | 0.233 |
| 151.0 | A | -0.0105 0.0016 -0.0136 | 0.000 | 0.000 | 0.000 | 0.000 | 0.000 | 0.000 | 0.000 |
| 151.2 | A | 0.0306 -0.0456 -0.1905 | 0.002 | 0.005 | 0.093 | 0.022 | -0.015 | -0.004 | 0.034 |
| 154.1 | A | -0.0230 0.0346 0.1612 | 0.001 | 0.003 | 0.064 | 0.014 | -0.009 | -0.002 | 0.023 |
| 163.0 | A | -0.1183 -0.0375 -0.2486 | 0.031 | 0.003 | 0.137 | 0.021 | 0.065 | 0.010 | 0.057 |
| 164.5 | A | -0.2344 0.0532 0.0522 | 0.119 | 0.006 | 0.006 | 0.006 | -0.027 | -0.027 | 0.044 |
| 166.4 | A | -0.0093 0.0022 0.0430 | 0.000 | 0.000 | 0.004 | 0.000 | -0.001 | 0.000 | 0.001 |
| 170.5 | A | -0.0985 0.0148 0.0707 | 0.020 | 0.000 | 0.010 | 0.002 | -0.014 | -0.003 | 0.010 |
| 177.3 | A | 0.3801 0.0115 0.0940 | 0.270 | 0.000 | 0.017 | 0.002 | 0.067 | 0.008 | 0.096 |
| 183.8 | A | -0.0506 0.0869 0.2983 | 0.004 | 0.013 | 0.155 | 0.045 | -0.026 | -0.008 | 0.057 |
| 205.5 | A | -0.4065 -0.1628 0.0213 | 0.230 | 0.037 | 0.001 | -0.005 | -0.012 | 0.092 | 0.089 |
| 214.3 | A | 0.1809 0.1715 0.2303 | 0.042 | 0.038 | 0.068 | 0.051 | 0.053 | 0.040 | 0.049 |
| 219.2 | A | 0.0435 0.1181 0.3592 | 0.002 | 0.017 | 0.158 | 0.052 | 0.019 | 0.006 | 0.059 |
| 220.6 | A | -0.0058 -0.0082 0.0522 | 0.000 | 0.000 | 0.003 | -0.001 | 0.000 | 0.000 | 0.001 |
| 231.5 | A | -0.4459 0.0342 0.1786 | 0.218 | 0.001 | 0.035 | 0.007 | -0.087 | -0.017 | 0.085 |
| 232.3 | A | -0.5967 -0.1876 0.2031 | 0.388 | 0.038 | 0.045 | -0.042 | -0.132 | 0.122 | 0.157 |
| 235.6 | A | 0.1142 -0.1778 0.0186 | 0.014 | 0.034 | 0.000 | -0.003 | 0.002 | -0.022 | 0.016 |
| 236.3 | A | -0.2532 -0.5089 0.2652 | 0.068 | 0.273 | 0.074 | -0.142 | -0.071 | 0.136 | 0.138 |
| 241.6 | A | -0.2249 -0.1702 -0.5130 | 0.051 | 0.029 | 0.265 | 0.088 | 0.116 | 0.039 | 0.115 |
| 248.4 | A | -0.0635 0.1343 -0.0470 | 0.004 | 0.017 | 0.002 | -0.006 | 0.003 | -0.008 | 0.008 |
| 249.6 | A | -0.1081 0.3398 -0.0002 | 0.011 | 0.109 | 0.000 | 0.000 | 0.000 | -0.035 | 0.040 |
| 254.8 | A | 0.2441 -0.4678 0.0032 | 0.054 | 0.198 | 0.000 | -0.001 | 0.001 | -0.103 | 0.084 |
| 258.7 | A | 0.0997 -0.2168 0.2070 | 0.009 | 0.041 | 0.038 | -0.039 | 0.018 | -0.019 | 0.029 |
| 262.8 | A | -0.0232 0.0569 -0.0131 | 0.000 | 0.003 | 0.000 | -0.001 | 0.000 | -0.001 | 0.001 |
| 264.6 | A | -0.0700 0.1435 -0.0874 | 0.004 | 0.017 | 0.006 | -0.011 | 0.005 | -0.008 | 0.009 |

With ε∞, the static permittivity is:

```
 8.233   0.344  -0.016
 0.344   5.675   0.545
-0.016   0.545   7.782
```

Its principal values are 5.50, 7.90 and 8.29, with a mean of 7.23, of which the lattice gives 38%. It is the value at fixed cell shape, harmonic and at 0 K.

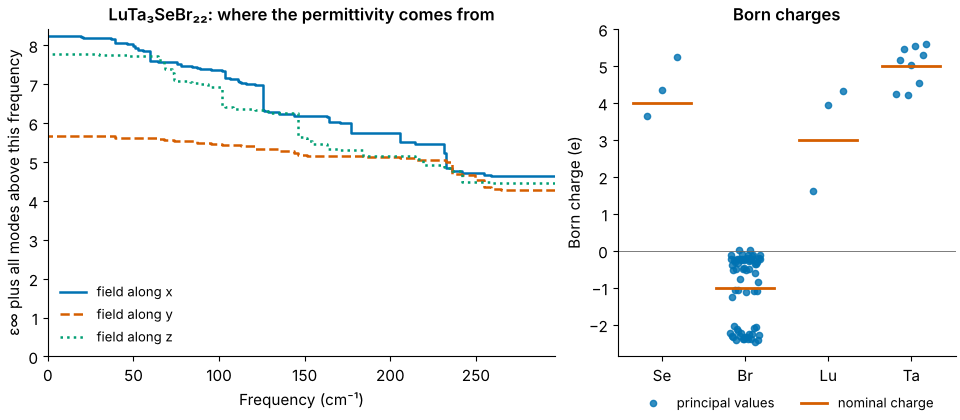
Left: the diagonal entries of the permittivity of polymorph S2 of LuTa3SeBr22, as ε∞ plus what each real polar mode adds, summed from the highest mode down, so that they reach the static values at zero frequency. Right: the three principal values of the Born charge of each site, by element.

## Longitudinal modes

A long longitudinal wave of polarisation carries its own field, which stiffens it. For a wave along the unit vector q, the dynamical matrix gains 4π(e²/4πε₀) (q·p)(q·p)′/(V q·ε∞·q) between any two polar modes. The table has the polar modes' frequencies in cm⁻¹, in order, without that field and for waves along each axis. A row needn't be one mode throughout, since the field mixes them.

| No field | q along x | q along y | q along z |
| --- | --- | --- | --- |
| 17.6 | 17.6 | 17.6 | 17.6 |
| 19.1 | 19.1 | 19.1 | 19.1 |
| 20.8 | 20.9 | 20.8 | 20.8 |
| 22.2 | 22.2 | 22.2 | 22.2 |
| 29.7 | 29.7 | 29.7 | 29.8 |
| 30.2 | 30.2 | 30.2 | 30.2 |
| 36.7 | 36.7 | 36.7 | 36.7 |
| 39.4 | 39.6 | 39.5 | 39.4 |
| 43.8 | 43.8 | 43.8 | 43.8 |
| 45.0 | 45.0 | 45.0 | 45.0 |
| 46.1 | 46.1 | 46.1 | 46.1 |
| 47.8 | 47.9 | 47.8 | 47.8 |
| 49.6 | 49.7 | 49.6 | 49.6 |
| 50.8 | 51.0 | 50.8 | 50.8 |
| 52.6 | 52.8 | 52.6 | 52.6 |
| 53.9 | 53.9 | 53.9 | 53.9 |
| 55.3 | 55.3 | 55.4 | 55.3 |
| 57.3 | 57.3 | 57.3 | 57.3 |
| 59.6 | 60.6 | 59.6 | 59.6 |
| 64.1 | 64.2 | 64.2 | 64.4 |
| 67.6 | 67.6 | 67.8 | 68.0 |
| 68.3 | 68.3 | 68.4 | 68.7 |
| 72.3 | 72.3 | 72.3 | 72.5 |
| 73.9 | 73.9 | 74.0 | 74.8 |
| 75.4 | 75.6 | 75.4 | 75.7 |
| 77.5 | 77.8 | 77.5 | 77.5 |
| 80.3 | 80.3 | 80.3 | 80.3 |
| 82.9 | 82.9 | 82.9 | 82.9 |
| 84.0 | 84.0 | 84.0 | 84.1 |
| 87.3 | 87.5 | 87.6 | 87.3 |
| 88.7 | 88.8 | 88.7 | 88.8 |
| 88.9 | 89.0 | 88.9 | 89.0 |
| 89.9 | 89.9 | 89.9 | 89.9 |
| 93.7 | 93.7 | 93.7 | 94.0 |
| 95.0 | 95.2 | 95.2 | 95.1 |
| 101.8 | 101.9 | 102.0 | 103.3 |
| 103.5 | 104.4 | 103.6 | 105.3 |
| 106.3 | 106.3 | 106.3 | 106.3 |
| 108.0 | 108.0 | 108.0 | 108.6 |
| 110.9 | 111.1 | 110.9 | 110.9 |
| 111.9 | 112.2 | 111.9 | 111.9 |
| 112.9 | 113.0 | 113.0 | 112.9 |
| 113.0 | 113.1 | 113.0 | 113.0 |
| 115.1 | 115.1 | 115.1 | 115.1 |
| 116.0 | 116.1 | 116.0 | 116.0 |
| 117.7 | 117.8 | 117.7 | 117.8 |
| 121.0 | 121.1 | 121.7 | 121.1 |
| 125.4 | 126.2 | 125.4 | 125.5 |
| 126.2 | 127.8 | 126.2 | 126.2 |
| 127.9 | 128.5 | 127.9 | 128.0 |
| 128.6 | 131.2 | 128.8 | 128.9 |
| 135.1 | 136.4 | 135.6 | 135.1 |
| 143.6 | 144.3 | 144.1 | 143.6 |
| 145.8 | 145.8 | 146.9 | 149.7 |
| 151.0 | 151.0 | 151.0 | 151.0 |
| 151.2 | 151.3 | 151.3 | 152.9 |
| 154.1 | 154.1 | 154.1 | 156.6 |
| 163.0 | 163.2 | 163.1 | 164.4 |
| 164.5 | 165.8 | 164.6 | 165.9 |
| 166.4 | 166.4 | 166.4 | 166.9 |
| 170.5 | 170.7 | 170.5 | 170.8 |
| 177.3 | 181.2 | 177.3 | 177.6 |
| 183.8 | 184.0 | 184.0 | 187.3 |
| 205.5 | 208.5 | 206.0 | 205.5 |
| 214.3 | 215.0 | 214.8 | 215.1 |
| 219.2 | 219.2 | 219.4 | 220.6 |
| 220.6 | 220.6 | 220.6 | 222.3 |
| 231.5 | 231.8 | 231.5 | 231.7 |
| 232.3 | 235.4 | 232.5 | 233.1 |
| 235.6 | 235.9 | 235.7 | 235.6 |
| 236.3 | 240.7 | 240.1 | 237.4 |
| 241.6 | 247.9 | 242.8 | 248.3 |
| 248.4 | 248.9 | 248.5 | 249.6 |
| 249.6 | 251.5 | 251.2 | 252.9 |
| 254.8 | 258.1 | 257.9 | 254.8 |
| 258.7 | 262.6 | 262.7 | 262.2 |
| 262.8 | 263.4 | 263.8 | 262.9 |
| 264.6 | 266.6 | 271.8 | 265.8 |

The Lyddane–Sachs–Teller relation checks the bookkeeping: the product of the squared frequencies with the field, over that without it, has to equal ε(0)/ε∞ along q. Along x the product is 1.774, and 8.233/4.641 = 1.774. Along y the product is 1.324, and 5.675/4.286 = 1.324. Along z the product is 1.749, and 7.782/4.449 = 1.749.

Over all directions the highest polar vibration reaches 273 cm⁻¹, against 265 without the field.

## Error bars

The mean of ε∞ is 4.46 ± 0.01. Worked out again, it changes by 0.004 with ε∞ raised by the program's estimate of its error.

The mean static permittivity is 7.23 ± 0.02. Worked out again, it changes by 0.004 with every frequency raised by 0.07%, as the tests moved the first frozen mode, with its noise added in quadrature; by 0.009 with the Born charges raised by the program's estimate of their error; by 0.004 with ε∞ raised by the program's estimate of its error. In quadrature those give 0.011.

The error bars are numerical, and rounded up. They leave out the functional's own error, which is usually the larger, and all effects of temperature.

```
Our DFT code, r²SCAN, ε∞ and the Born charges: 27 atoms (P1 at rest), 3×3×1 k-points, 500 eV, 8 s on one NVIDIA H100 GPU
```

## Limits

The static value is harmonic, at 0 K and fixed cell shape, and leaves out any conduction by ions or electrons.
